# The Hubbard U and Hund's J: KGdAl8O14, polymorph F1

The nominal charges in KGdAl8O14 are K +1, Gd +3, Al +3 and O -2.

Semilocal functionals spread the electrons of a partly filled d or f shell too far, because each electron partly repels itself. DFT+U adds a penalty on fractional occupations of that shell, and its strength U has to come from somewhere. Here it is calculated in two ways, in VASP 6.6.1 with r²SCAN.

The structure is state F1-1 of polymorph F1. These are its lattice vectors in Å, and its atoms with their fractional coordinates:

```
  -4.8465    0.0000    0.0009
   0.0129    0.0000   -8.3899
   0.0000  -12.9526    0.0000
1 O 0.9772 0.9532 0.2500
2 O 0.0228 0.0468 0.7500
3 O 0.1682 0.1722 0.4171
4 O 0.3411 0.9949 0.9240
5 O 0.3422 0.6676 0.9242
6 O 0.6578 0.3324 0.4242
7 O 0.6589 0.0051 0.4240
8 O 0.8318 0.8278 0.9171
9 O 0.8318 0.8278 0.5829
10 O 0.6589 0.0051 0.0760
11 O 0.6578 0.3324 0.0758
12 O 0.3422 0.6676 0.5758
13 O 0.3411 0.9949 0.5760
14 O 0.1682 0.1722 0.0829
15 O 0.5126 0.5402 0.2500
16 O 0.4874 0.4598 0.7500
17 O 0.6954 0.6762 0.4178
18 O 0.8600 0.4963 0.9114
19 O 0.8210 0.1842 0.9134
20 O 0.1790 0.8158 0.4134
21 O 0.1400 0.5037 0.4114
22 O 0.3046 0.3238 0.9178
23 O 0.3046 0.3238 0.5822
24 O 0.1400 0.5037 0.0886
25 O 0.1790 0.8158 0.0866
26 O 0.8210 0.1842 0.5866
27 O 0.8600 0.4963 0.5886
28 O 0.6954 0.6762 0.0822
29 Al 0.0014 0.9952 0.3819
30 Al 0.9986 0.0048 0.8819
31 Al 0.9986 0.0048 0.6181
32 Al 0.0014 0.9952 0.1181
33 Al 0.5076 0.8344 0.4966
34 Al 0.4924 0.1656 0.9966
35 Al 0.4924 0.1656 0.5034
36 Al 0.5076 0.8344 0.0034
37 Al 0.4967 0.5068 0.3827
38 Al 0.5033 0.4932 0.8827
39 Al 0.5033 0.4932 0.6173
40 Al 0.4967 0.5068 0.1173
41 Al 0.9935 0.3324 0.4924
42 Al 0.0065 0.6676 0.9924
43 Al 0.0065 0.6676 0.5076
44 Al 0.9935 0.3324 0.0076
45 K 0.5093 0.1654 0.2500
46 K 0.4907 0.8346 0.7500
47 Gd 0.9936 0.6772 0.2500
48 Gd 0.0064 0.3228 0.7500
```

## The U that matches a hybrid functional

A hybrid functional removes part of the same self-interaction error as a U does, with no parameter for each element. So one way to fix U is to ask at which value r²SCAN+U leaves the same moment on the open shell as HSE06 does. That moment measures how far the shell's electrons are shared with its neighbours. All these runs have the cell of 48 atoms, a 3×2×1 k-mesh and a cutoff of 500 eV, so that they can be compared directly. The U has Dudarev's form, in which it stands for U − J. Every run starts from the orbitals at U = 4 eV, directly or through its neighbours in U, and is restarted if it doesn't settle, sometimes from free atoms. The inputs shown are excerpts, and the cycles shown are the last start's last. HSE06 has PRECFOCK = Fast. In the tables of moments, ion 47 is Gd, ion 48 is Gd.

### r²SCAN+U at U = 0 eV

```
DAV:  12    -0.531388153152E+03    0.10639E-02   -0.22661E-03  4740   0.170E-01    0.525E-01
DAV:  13    -0.531388147967E+03    0.51845E-05   -0.11192E-04  2870   0.426E-02
   1 F= -.53138815E+03 E0= -.53138815E+03  d E =-.112312E-17  mag=    14.0000

 magnetization (x)
# of ion       s       p       d       f       tot
   47       -0.031  -0.375   0.031   6.814   6.439
   48       -0.031  -0.375   0.031   6.814   6.439
```

| Spin | Highest filled level (eV) | Lowest empty level (eV) |
| --- | --- | --- |
| 1 | 4.5427 | 9.5009 |
| 2 | 4.5181 | 7.8400 |

The gap is 7.8400 − (4.5427) = 3.2973 eV.

### r²SCAN+U at U = 2 eV

```
DAV:  12    -0.531052143389E+03    0.29830E-03   -0.44699E-04  4620   0.815E-02    0.163E-01
DAV:  13    -0.531052172633E+03   -0.29244E-04   -0.13048E-05  1980   0.191E-02
   1 F= -.53105217E+03 E0= -.53105217E+03  d E =-.220768E-15  mag=    14.0000

 magnetization (x)
# of ion       s       p       d       f       tot
   47       -0.031  -0.372   0.031   6.839   6.467
   48       -0.031  -0.372   0.031   6.839   6.467
```

| Spin | Highest filled level (eV) | Lowest empty level (eV) |
| --- | --- | --- |
| 1 | 4.5452 | 9.4918 |
| 2 | 4.5241 | 8.6995 |

The gap is 8.6995 − (4.5452) = 4.1543 eV.

### r²SCAN+U at U = 4 eV

```
ENCUT = 500
LASPH = True
LMAXMIX = 6
EDIFF = 4.8e-05
ISMEAR = 0
SIGMA = 0.03
ISPIN = 2
LDAU = True
LDAUTYPE = 2
LDAUL = -1 -1 -1 3
LDAUU = 0 0 0 4
LDAUJ = 0 0 0 0
METAGGA = R2SCAN
ISTART = 0
ICHARG = 2
```

```
DAV:  21    -0.530759164822E+03   -0.13665E-04   -0.11497E-03  4880   0.209E-01    0.323E-01
DAV:  22    -0.530759159784E+03    0.50383E-05   -0.16625E-04  3350   0.492E-02
   1 F= -.53075916E+03 E0= -.53075916E+03  d E =-.207610E-16  mag=    14.0001

 magnetization (x)
# of ion       s       p       d       f       tot
   47       -0.031  -0.370   0.031   6.858   6.488
   48       -0.031  -0.370   0.031   6.858   6.488
```

| Spin | Highest filled level (eV) | Lowest empty level (eV) |
| --- | --- | --- |
| 1 | 4.5527 | 9.4851 |
| 2 | 4.5342 | 9.4613 |

The gap is 9.4613 − (4.5527) = 4.9086 eV.

### r²SCAN+U at U = 6 eV

```
DAV:   7    -0.530504455479E+03    0.14795E-03   -0.56288E-04  4610   0.932E-02    0.104E+00
DAV:   8    -0.530504495559E+03   -0.40080E-04   -0.32210E-05  2600   0.282E-02
   1 F= -.53050450E+03 E0= -.53050450E+03  d E =-.283059E-16  mag=    14.0000

 magnetization (x)
# of ion       s       p       d       f       tot
   47       -0.030  -0.366   0.031   6.874   6.509
   48       -0.030  -0.366   0.031   6.874   6.509
```

| Spin | Highest filled level (eV) | Lowest empty level (eV) |
| --- | --- | --- |
| 1 | 4.5267 | 9.4860 |
| 2 | 4.5101 | 9.6848 |

The gap is 9.4860 − (4.5267) = 4.9593 eV.

### r²SCAN+U at U = 8 eV

```
DAV:  15    -0.530272639310E+03   -0.10066E-03   -0.64320E-04  5040   0.902E-02    0.644E-01
DAV:  16    -0.530272663101E+03   -0.23791E-04   -0.42648E-05  2230   0.311E-02
   1 F= -.53027266E+03 E0= -.53027266E+03  d E =-.185900E-12  mag=    14.0000

 magnetization (x)
# of ion       s       p       d       f       tot
   47       -0.030  -0.364   0.031   6.888   6.525
   48       -0.030  -0.364   0.031   6.888   6.525
```

| Spin | Highest filled level (eV) | Lowest empty level (eV) |
| --- | --- | --- |
| 1 | 4.5548 | 9.4809 |
| 2 | 4.5403 | 9.7191 |

The gap is 9.4809 − (4.5548) = 4.9261 eV.

### r²SCAN+U at U = 10 eV

```
DAV:   8    -0.530075092416E+03   -0.10556E-03   -0.29509E-05  2460   0.287E-02    0.109E+00
DAV:   9    -0.530075138249E+03   -0.45833E-04   -0.90122E-06  2050   0.176E-02
   1 F= -.53007514E+03 E0= -.53007514E+03  d E =-.313424E-15  mag=    14.0000

 magnetization (x)
# of ion       s       p       d       f       tot
   47       -0.029  -0.358   0.031   6.901   6.545
   48       -0.029  -0.358   0.031   6.901   6.545
```

| Spin | Highest filled level (eV) | Lowest empty level (eV) |
| --- | --- | --- |
| 1 | 4.5262 | 9.4826 |
| 2 | 4.5129 | 9.7309 |

The gap is 9.4826 − (4.5262) = 4.9564 eV.

### HSE06

```
ENCUT = 500
LASPH = True
LMAXMIX = 6
EDIFF = 0.000192
ISMEAR = 0
SIGMA = 0.03
ISPIN = 2
GGA = PE
LHFCALC = True
HFSCREEN = 0.20787
PRECFOCK = Fast
ISTART = 1
ICHARG = 0
```

```
DAV:   4    -0.466290458331E+03    0.25222E-04   -0.36730E-05  2100   0.339E-02    0.194E-01
DAV:   5    -0.466290446786E+03    0.11545E-04   -0.31525E-05  2080   0.281E-02
   1 F= -.46629045E+03 E0= -.46629045E+03  d E =-.176938E-42  mag=    14.0000

 magnetization (x)
# of ion       s       p       d       f       tot
   47        0.006  -0.055   0.028   6.842   6.821
   48        0.006  -0.055   0.028   6.842   6.821
```

| Spin | Highest filled level (eV) | Lowest empty level (eV) |
| --- | --- | --- |
| 1 | 3.7051 | 9.7699 |
| 2 | 3.6819 | 9.7703 |

The gap is 9.7699 − (3.7051) = 6.0648 eV.

### Matching

HSE06's gap is 6.0648 eV, and the scan's gaps run from 3.2973 to 4.9593 eV. No two neighbouring runs with a gap and HSE06's spin state lie on either side of it, so the gap fixes no U.

Gd's mean moment is 6.8420 μB in HSE06, and 6.8390 and 6.8580 at U = 2 and 4 eV. So U = 2 + 2 × (6.8420 − 6.8390) / (6.8580 − 6.8390) = 2.32 eV. Atom by atom the same working gives 2.32, 2.32, and those that match have a standard deviation of 0.00 eV. The moment changes by 0.0095 μB per eV there, so its last printed digit is worth 0.11 eV. In quadrature these give ± 0.11 eV, which is numerical only.

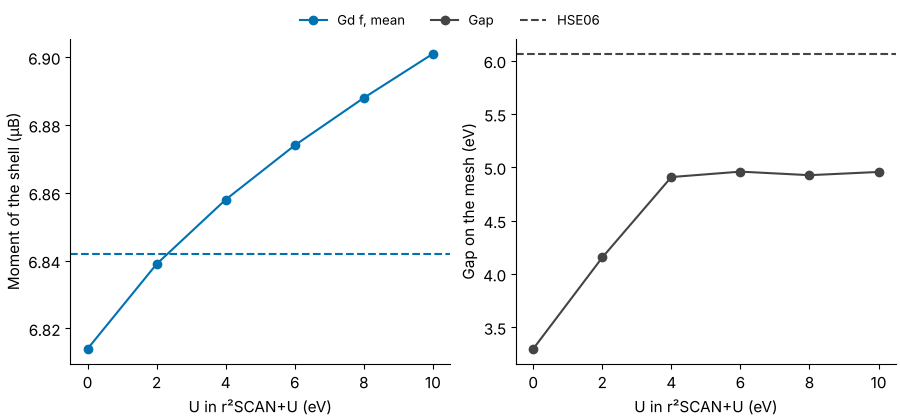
The open shell's moment (left) and the gap (right) in r²SCAN+U against U. The dashed lines are HSE06's values on the same cell and k-mesh.

## Linear response

The exact energy is straight between whole numbers of electrons, and a semilocal functional's is curved. DFT+U assumes that the same should hold for one shell. Linear response measures that curvature. The levels of one atom's shell are lowered by a small amount α, and the shell's electrons N are counted. With the density held the answer is χ₀ = dN/dα, which comes from the orbitals mixing anew, and in a metal also from their refilling. Once the density is self-consistent it is χ, which the electrons' repulsion has made smaller. Then U = 1/χ − 1/χ₀. In VASP the shift is LDAUTYPE = 3, whose LDAUU and LDAUJ lower the two spins' levels. It can't be joined with a U, so the state that answers is plain r²SCAN's. A meta-GGA's potential depends on the kinetic-energy density too, so that is held along with the density. The occupation matrices are held with them, which is why the bare count is read from the table of charges. Only the shifted atom's own answer is inverted, and not the matrix over all sites.

### Gd (atom 47), in a cell of 48 atoms

The cell is the primitive one, which puts the shifted atom's nearest image 4.85 Å away, and the k-mesh is 3×2×2. The shifted atom is made a species of its own, so these outputs number the ions anew, with it as ion 1. Of the other Gd, ion 48 lies 7.13 Å from it.

The main lines of the ground state's input and its cycles, both from its last start if it needed several, the shell's occupation matrix for each spin, and the charges and moments:

```
ENCUT = 500
LASPH = True
LMAXMIX = 6
EDIFF = 9.600000000000001e-07
ISMEAR = 0
SIGMA = 0.03
ISPIN = 2
METAGGA = R2SCAN
LDAU = True
LDAUTYPE = 3
LDAUL = 3 -1 -1 -1 3
LDAUU = 0 0 0 0 0
LDAUJ = 0 0 0 0 0
ISTART = 0
ICHARG = 2
```

```
       N       E                     dE             d eps       ncg     rms          rms(c)
DAV:   1     0.392939425889E+04    0.39294E+04   -0.11148E+05  6240   0.157E+03
DAV:   2     0.136117754681E+03   -0.37933E+04   -0.34294E+04  7720   0.657E+02
DAV:   3    -0.584803699412E+03   -0.72092E+03   -0.69092E+03  7950   0.262E+02
DAV:   4    -0.648988266403E+03   -0.64185E+02   -0.63055E+02 10450   0.987E+01
DAV:   5    -0.651676914627E+03   -0.26886E+01   -0.26639E+01 10290   0.217E+01
DAV:   6    -0.651889110401E+03   -0.21220E+00   -0.21162E+00 11600   0.553E+00    0.851E+01
DAV:   7    -0.542113314082E+03    0.10978E+03   -0.42743E+01  9300   0.219E+01    0.542E+01
DAV:   8    -0.533761399340E+03    0.83519E+01   -0.20683E+01 10520   0.189E+01    0.445E+01
DAV:   9    -0.530870453362E+03    0.28909E+01   -0.16111E+01 10340   0.290E+01    0.505E+01
DAV:  10    -0.531729388457E+03   -0.85894E+00   -0.28508E+00  9550   0.871E+00    0.106E+02
DAV:  11    -0.531229223850E+03    0.50016E+00   -0.38658E+00 10300   0.133E+01    0.611E+01
DAV:  12    -0.531459650297E+03   -0.23043E+00   -0.15189E+00  9480   0.492E+00    0.404E+01
DAV:  13    -0.531454994097E+03    0.46562E-02   -0.24803E-01 10060   0.233E+00    0.444E+01
DAV:  14    -0.531436200500E+03    0.18794E-01   -0.46235E-02 12170   0.945E-01    0.415E+01
DAV:  15    -0.531418926715E+03    0.17274E-01   -0.29101E-02 10150   0.107E+00    0.308E+01
DAV:  16    -0.531395821591E+03    0.23105E-01   -0.33025E-02 10450   0.147E+00    0.191E+01
DAV:  17    -0.531387377513E+03    0.84441E-02   -0.44043E-02 10210   0.152E+00    0.305E+00
DAV:  18    -0.531386652965E+03    0.72455E-03   -0.12223E-02  9740   0.425E-01    0.196E+00
DAV:  19    -0.531386680080E+03   -0.27115E-04   -0.71852E-04 10300   0.193E-01    0.316E+00
DAV:  20    -0.531386972698E+03   -0.29262E-03   -0.15589E-03  9000   0.269E-01    0.798E-01
DAV:  21    -0.531387002248E+03   -0.29549E-04   -0.50853E-04 11180   0.127E-01    0.361E-01
DAV:  22    -0.531386987530E+03    0.14718E-04   -0.81508E-05 10690   0.366E-02    0.572E-01
DAV:  23    -0.531386985565E+03    0.19642E-05   -0.16592E-05 10570   0.182E-02    0.521E-01
DAV:  24    -0.531386982449E+03    0.31164E-05   -0.94614E-06  8560   0.174E-02    0.205E-01
DAV:  25    -0.531386983433E+03   -0.98402E-06   -0.16522E-06  5630   0.108E-02    0.638E-02
DAV:  26    -0.531386982747E+03    0.68593E-06   -0.23511E-06  5910   0.695E-03
   1 F= -.53138698E+03 E0= -.53138698E+03  d E =-.285903E-32  mag=    14.0000
```

```
spin component  1
  0.9808  0.0001 -0.0001  0.0000  0.0000  0.0000  0.0000
  0.0001  0.9810 -0.0004  0.0000  0.0000  0.0000  0.0000
 -0.0001 -0.0004  0.9813  0.0000  0.0000  0.0000  0.0000
  0.0000  0.0000  0.0000  0.9821 -0.0000  0.0006  0.0004
  0.0000  0.0000  0.0000 -0.0000  0.9812  0.0003  0.0006
  0.0000  0.0000  0.0000  0.0006  0.0003  0.9819  0.0002
  0.0000  0.0000  0.0000  0.0004  0.0006  0.0002  0.9831
spin component  2
  0.0031  0.0003 -0.0011  0.0000  0.0000  0.0000  0.0000
  0.0003  0.0058 -0.0013  0.0000  0.0000  0.0000  0.0000
 -0.0011 -0.0013  0.0056  0.0000  0.0000  0.0000  0.0000
  0.0000  0.0000  0.0000  0.0140 -0.0001  0.0028  0.0019
  0.0000  0.0000  0.0000 -0.0001  0.0056  0.0013  0.0025
  0.0000  0.0000  0.0000  0.0028  0.0013  0.0080  0.0015
  0.0000  0.0000  0.0000  0.0019  0.0025  0.0015  0.0132
```

```
 total charge
# of ion       s       p       d       f       tot
    1        1.940   5.332   0.288   6.922  14.481
   48        1.940   5.332   0.288   6.922  14.481

 magnetization (x)
# of ion       s       p       d       f       tot
    1       -0.031  -0.375   0.031   6.814   6.438
   48       -0.031  -0.375   0.031   6.814   6.438
```

The two traces add to 6.8714 + 0.0553 = 6.9267 f electrons. The table of charges is a slightly different projection, and has 6.922. A run with the density held has this input, and a self-consistent one ICHARG = 1 in place of 11:

```
ENCUT = 500
LASPH = True
LMAXMIX = 6
EDIFF = 9.600000000000001e-07
ISMEAR = 0
SIGMA = 0.03
ISPIN = 2
METAGGA = R2SCAN
LDAU = True
LDAUTYPE = 3
LDAUL = 3 -1 -1 -1 3
LDAUU = 0.4 0.0 0.0 0.0 0.0
LDAUJ = 0.4 0.0 0.0 0.0 0.0
ISTART = 1
ICHARG = 11
```

With the density held, and LDAUU = 0 and LDAUJ = 0, which should give back the ground state:

```
DAV:   5    -0.531386981730E+03   -0.84729E-08   -0.85513E-08  3840   0.162E-03
DAV:   6    -0.531386981736E+03   -0.64356E-08   -0.66222E-08  3840   0.138E-03
   1 F= -.53138698E+03 E0= -.53138698E+03  d E =-.129641E-31  mag=    14.0000

 total charge
# of ion       s       p       d       f       tot
    1        1.940   5.332   0.288   6.922  14.481
   48        1.940   5.332   0.288   6.922  14.481

 magnetization (x)
# of ion       s       p       d       f       tot
    1       -0.031  -0.375   0.031   6.814   6.438
   48       -0.031  -0.375   0.031   6.814   6.438
```

With the density held, and LDAUU = 0.4 and LDAUJ = 0.4:

```
DAV:   5    -0.534160219071E+03   -0.47661E-07   -0.47784E-07  3940   0.351E-03
DAV:   6    -0.534160219096E+03   -0.25510E-07   -0.25219E-07  3840   0.249E-03
   1 F= -.53416022E+03 E0= -.53416022E+03  d E =-.100638E-31  mag=    14.0000

 total charge
# of ion       s       p       d       f       tot
    1        1.940   5.331   0.288   6.936  14.494
   48        1.940   5.332   0.288   6.922  14.481

 magnetization (x)
# of ion       s       p       d       f       tot
    1       -0.031  -0.375   0.031   6.809   6.434
   48       -0.031  -0.375   0.031   6.814   6.438
```

With the density held, and LDAUU = -0.4 and LDAUJ = -0.4:

```
DAV:   5    -0.528618707625E+03   -0.51004E-07   -0.51056E-07  3920   0.363E-03
DAV:   6    -0.528618707653E+03   -0.27900E-07   -0.27801E-07  3840   0.259E-03
   1 F= -.52861871E+03 E0= -.52861871E+03  d E =-.171789E-31  mag=    14.0000

 total charge
# of ion       s       p       d       f       tot
    1        1.940   5.332   0.288   6.911  14.470
   48        1.940   5.332   0.288   6.922  14.481

 magnetization (x)
# of ion       s       p       d       f       tot
    1       -0.031  -0.375   0.031   6.817   6.441
   48       -0.031  -0.375   0.031   6.814   6.438
```

Self-consistent, with LDAUU = 0.4 and LDAUJ = 0.4:

```
DAV:  16    -0.534159865819E+03   -0.11398E-05   -0.71349E-07  5330   0.656E-03    0.445E-02
DAV:  17    -0.534159865966E+03   -0.14732E-06   -0.44902E-07  4420   0.662E-03
   1 F= -.53415987E+03 E0= -.53415987E+03  d E =-.195148E-31  mag=    14.0000

spin component  1
  0.9813  0.0001 -0.0001  0.0000  0.0000  0.0000  0.0000
  0.0001  0.9816 -0.0004  0.0000  0.0000  0.0000  0.0000
 -0.0001 -0.0004  0.9819  0.0000  0.0000  0.0000  0.0000
  0.0000  0.0000  0.0000  0.9828 -0.0000  0.0006  0.0004
  0.0000  0.0000  0.0000 -0.0000  0.9818  0.0003  0.0006
  0.0000  0.0000  0.0000  0.0006  0.0003  0.9825  0.0002
  0.0000  0.0000  0.0000  0.0004  0.0006  0.0002  0.9836
spin component  2
  0.0034  0.0003 -0.0013  0.0000  0.0000  0.0000  0.0000
  0.0003  0.0066 -0.0015  0.0000  0.0000  0.0000  0.0000
 -0.0013 -0.0015  0.0063  0.0000  0.0000  0.0000  0.0000
  0.0000  0.0000  0.0000  0.0158 -0.0001  0.0032  0.0023
  0.0000  0.0000  0.0000 -0.0001  0.0064  0.0015  0.0029
  0.0000  0.0000  0.0000  0.0032  0.0015  0.0091  0.0018
  0.0000  0.0000  0.0000  0.0023  0.0029  0.0018  0.0151
```

The traces are 6.8755 + 0.0627 = 6.9382.

Self-consistent, with LDAUU = -0.4 and LDAUJ = -0.4:

```
DAV:  14    -0.528618465618E+03    0.37055E-05   -0.19485E-06  6300   0.203E-02    0.383E-02
DAV:  15    -0.528618465931E+03   -0.31331E-06   -0.15409E-06  6170   0.109E-02
   1 F= -.52861847E+03 E0= -.52861847E+03  d E =-.387844E-28  mag=    14.0000

spin component  1
  0.9802  0.0001 -0.0001  0.0000  0.0000  0.0000  0.0000
  0.0001  0.9804 -0.0004  0.0000  0.0000  0.0000  0.0000
 -0.0001 -0.0004  0.9808  0.0000  0.0000  0.0000  0.0000
  0.0000  0.0000  0.0000  0.9814 -0.0000  0.0006  0.0004
  0.0000  0.0000  0.0000 -0.0000  0.9807  0.0003  0.0006
  0.0000  0.0000  0.0000  0.0006  0.0003  0.9813  0.0002
  0.0000  0.0000  0.0000  0.0004  0.0006  0.0002  0.9825
spin component  2
  0.0027  0.0002 -0.0010  0.0000  0.0000  0.0000  0.0000
  0.0002  0.0051 -0.0011  0.0000  0.0000  0.0000  0.0000
 -0.0010 -0.0011  0.0050  0.0000  0.0000  0.0000  0.0000
  0.0000  0.0000  0.0000  0.0124 -0.0001  0.0024  0.0016
  0.0000  0.0000  0.0000 -0.0001  0.0050  0.0011  0.0022
  0.0000  0.0000  0.0000  0.0024  0.0011  0.0071  0.0013
  0.0000  0.0000  0.0000  0.0016  0.0022  0.0013  0.0116
```

The traces are 6.8673 + 0.0489 = 6.9162.

With the density held, and LDAUU = 0.2 and LDAUJ = 0.2:

```
DAV:   5    -0.532772931982E+03   -0.25360E-07   -0.25257E-07  3840   0.269E-03
DAV:   6    -0.532772931996E+03   -0.13952E-07   -0.14030E-07  3840   0.189E-03
   1 F= -.53277293E+03 E0= -.53277293E+03  d E =-.113049E-31  mag=    14.0000

 total charge
# of ion       s       p       d       f       tot
    1        1.940   5.332   0.288   6.929  14.488
   48        1.940   5.332   0.288   6.922  14.481

 magnetization (x)
# of ion       s       p       d       f       tot
    1       -0.031  -0.375   0.031   6.812   6.436
   48       -0.031  -0.375   0.031   6.814   6.438
```

With the density held, and LDAUU = -0.2 and LDAUJ = -0.2:

```
DAV:   5    -0.530002268149E+03   -0.28253E-07   -0.28369E-07  3840   0.282E-03
DAV:   6    -0.530002268165E+03   -0.16084E-07   -0.15930E-07  3840   0.199E-03
   1 F= -.53000227E+03 E0= -.53000227E+03  d E =-.147769E-31  mag=    14.0000

 total charge
# of ion       s       p       d       f       tot
    1        1.940   5.332   0.288   6.917  14.476
   48        1.940   5.332   0.288   6.922  14.481

 magnetization (x)
# of ion       s       p       d       f       tot
    1       -0.031  -0.375   0.031   6.815   6.440
   48       -0.031  -0.375   0.031   6.814   6.438
```

Self-consistent, with LDAUU = 0.2 and LDAUJ = 0.2:

```
DAV:  10    -0.532772853110E+03   -0.55828E-05   -0.36455E-06  7320   0.296E-02    0.665E-01
DAV:  11    -0.532772852211E+03    0.89876E-06   -0.39188E-06  7190   0.103E-02
   1 F= -.53277285E+03 E0= -.53277285E+03  d E =-.140114E-31  mag=    14.0000

spin component  1
  0.9810  0.0001 -0.0001  0.0000  0.0000  0.0000  0.0000
  0.0001  0.9812 -0.0004  0.0000  0.0000  0.0000  0.0000
 -0.0001 -0.0004  0.9815  0.0000  0.0000  0.0000  0.0000
  0.0000  0.0000  0.0000  0.9824 -0.0000  0.0006  0.0004
  0.0000  0.0000  0.0000 -0.0000  0.9815  0.0003  0.0006
  0.0000  0.0000  0.0000  0.0006  0.0003  0.9821  0.0002
  0.0000  0.0000  0.0000  0.0004  0.0006  0.0002  0.9833
spin component  2
  0.0032  0.0003 -0.0012  0.0000  0.0000  0.0000  0.0000
  0.0003  0.0061 -0.0013  0.0000  0.0000  0.0000  0.0000
 -0.0012 -0.0013  0.0059  0.0000  0.0000  0.0000  0.0000
  0.0000  0.0000  0.0000  0.0147 -0.0001  0.0029  0.0020
  0.0000  0.0000  0.0000 -0.0001  0.0059  0.0014  0.0026
  0.0000  0.0000  0.0000  0.0029  0.0014  0.0085  0.0016
  0.0000  0.0000  0.0000  0.0020  0.0026  0.0016  0.0139
```

The traces are 6.8730 + 0.0582 = 6.9312.

Self-consistent, with LDAUU = -0.2 and LDAUJ = -0.2:

```
DAV:  11    -0.530002202879E+03   -0.22615E-05   -0.27184E-06  5900   0.564E-03    0.606E-01
DAV:  12    -0.530002202858E+03    0.20926E-07   -0.21989E-07  3890   0.257E-03
   1 F= -.53000220E+03 E0= -.53000220E+03  d E =-.216150E-29  mag=    14.0000

spin component  1
  0.9804  0.0001 -0.0001  0.0000  0.0000  0.0000  0.0000
  0.0001  0.9806 -0.0004  0.0000  0.0000  0.0000  0.0000
 -0.0001 -0.0004  0.9809  0.0000  0.0000  0.0000  0.0000
  0.0000  0.0000  0.0000  0.9816 -0.0000  0.0006  0.0004
  0.0000  0.0000  0.0000 -0.0000  0.9809  0.0003  0.0006
  0.0000  0.0000  0.0000  0.0006  0.0003  0.9815  0.0002
  0.0000  0.0000  0.0000  0.0004  0.0006  0.0002  0.9827
spin component  2
  0.0029  0.0003 -0.0010  0.0000  0.0000  0.0000  0.0000
  0.0003  0.0054 -0.0012  0.0000  0.0000  0.0000  0.0000
 -0.0010 -0.0012  0.0053  0.0000  0.0000  0.0000  0.0000
  0.0000  0.0000  0.0000  0.0132 -0.0001  0.0026  0.0018
  0.0000  0.0000  0.0000 -0.0001  0.0053  0.0012  0.0023
  0.0000  0.0000  0.0000  0.0026  0.0012  0.0076  0.0014
  0.0000  0.0000  0.0000  0.0018  0.0023  0.0014  0.0123
```

The traces are 6.8686 + 0.0520 = 6.9206.

With the density held, and LDAUU = 0.4 and LDAUJ = -0.4:

```
DAV:   5    -0.534115793472E+03   -0.49007E-07   -0.49074E-07  3920   0.357E-03
DAV:   6    -0.534115793498E+03   -0.26059E-07   -0.26140E-07  3840   0.255E-03
   1 F= -.53411579E+03 E0= -.53411579E+03  d E =-.821142E-32  mag=    14.0000

 total charge
# of ion       s       p       d       f       tot
    1        1.940   5.332   0.288   6.920  14.479
   48        1.940   5.332   0.288   6.922  14.481

 magnetization (x)
# of ion       s       p       d       f       tot
    1       -0.031  -0.375   0.031   6.825   6.449
   48       -0.031  -0.375   0.031   6.814   6.438
```

With the density held, and LDAUU = -0.4 and LDAUJ = 0.4:

```
DAV:   5    -0.528663133223E+03   -0.49757E-07   -0.49764E-07  3940   0.357E-03
DAV:   6    -0.528663133250E+03   -0.26957E-07   -0.26880E-07  3840   0.253E-03
   1 F= -.52866313E+03 E0= -.52866313E+03  d E =-.210305E-31  mag=    14.0000

 total charge
# of ion       s       p       d       f       tot
    1        1.940   5.332   0.288   6.927  14.486
   48        1.940   5.332   0.288   6.922  14.481

 magnetization (x)
# of ion       s       p       d       f       tot
    1       -0.031  -0.375   0.031   6.801   6.425
   48       -0.031  -0.375   0.031   6.814   6.438
```

Self-consistent, with LDAUU = 0.4 and LDAUJ = -0.4:

```
DAV:   9    -0.534115751318E+03   -0.41071E-06   -0.84522E-07  4220   0.729E-03    0.280E-01
DAV:  10    -0.534115751350E+03   -0.31501E-07   -0.27103E-07  3900   0.625E-03
   1 F= -.53411575E+03 E0= -.53411575E+03  d E =-.111176E-29  mag=    14.0000

spin component  1
  0.9814  0.0001 -0.0001  0.0000  0.0000  0.0000  0.0000
  0.0001  0.9816 -0.0004  0.0000  0.0000  0.0000  0.0000
 -0.0001 -0.0004  0.9819  0.0000  0.0000  0.0000  0.0000
  0.0000  0.0000  0.0000  0.9828 -0.0000  0.0006  0.0004
  0.0000  0.0000  0.0000 -0.0000  0.9818  0.0003  0.0006
  0.0000  0.0000  0.0000  0.0006  0.0003  0.9825  0.0002
  0.0000  0.0000  0.0000  0.0004  0.0006  0.0002  0.9837
spin component  2
  0.0027  0.0002 -0.0010  0.0000  0.0000  0.0000  0.0000
  0.0002  0.0050 -0.0011  0.0000  0.0000  0.0000  0.0000
 -0.0010 -0.0011  0.0049  0.0000  0.0000  0.0000  0.0000
  0.0000  0.0000  0.0000  0.0123 -0.0001  0.0024  0.0016
  0.0000  0.0000  0.0000 -0.0001  0.0049  0.0011  0.0021
  0.0000  0.0000  0.0000  0.0024  0.0011  0.0070  0.0013
  0.0000  0.0000  0.0000  0.0016  0.0021  0.0013  0.0115
```

The traces are 6.8757 + 0.0483 = 6.9240.

Self-consistent, with LDAUU = -0.4 and LDAUJ = 0.4:

```
DAV:   9    -0.528663027242E+03    0.23015E-06   -0.13707E-06  4940   0.923E-03    0.103E-01
DAV:  10    -0.528663026981E+03    0.26188E-06   -0.44190E-07  4790   0.712E-03
   1 F= -.52866303E+03 E0= -.52866303E+03  d E =-.186393E-31  mag=    14.0000

spin component  1
  0.9801  0.0001 -0.0001  0.0000  0.0000  0.0000  0.0000
  0.0001  0.9803 -0.0004  0.0000  0.0000  0.0000  0.0000
 -0.0001 -0.0004  0.9807  0.0000  0.0000  0.0000  0.0000
  0.0000  0.0000  0.0000  0.9813 -0.0000  0.0006  0.0004
  0.0000  0.0000  0.0000 -0.0000  0.9806  0.0003  0.0006
  0.0000  0.0000  0.0000  0.0006  0.0003  0.9812  0.0002
  0.0000  0.0000  0.0000  0.0004  0.0006  0.0002  0.9824
spin component  2
  0.0035  0.0003 -0.0013  0.0000  0.0000  0.0000  0.0000
  0.0003  0.0067 -0.0015  0.0000  0.0000  0.0000  0.0000
 -0.0013 -0.0015  0.0063  0.0000  0.0000  0.0000  0.0000
  0.0000  0.0000  0.0000  0.0160 -0.0001  0.0032  0.0023
  0.0000  0.0000  0.0000 -0.0001  0.0065  0.0015  0.0029
  0.0000  0.0000  0.0000  0.0032  0.0015  0.0092  0.0018
  0.0000  0.0000  0.0000  0.0023  0.0029  0.0018  0.0153
```

The traces are 6.8666 + 0.0635 = 6.9301.

For shifts of ±0.4 eV, χ₀ = (6.936 − 6.911) / 0.8 = 0.03125 and χ = (6.9382 − 6.9162) / 0.8 = 0.02750 electrons per eV. So U = 1/χ − 1/χ₀ = 36.36 − 32.00 = 4.36 eV, which the rounding of the printed numbers leaves uncertain by 0.58.

The energy falls by Nα + χα²/2, so the last cycles' energies give the same quantities by another road: χ₀ = (2 × (-531.3869817) − (-534.1602191) − (-528.6187077)) / 0.4² = 0.03102, and χ = (2 × (-531.3869827) − (-534.1598660) − (-528.6184659)) / 0.4² = 0.02729. From these U = 4.41 eV.

For shifts of ±0.2 eV, χ₀ = (6.929 − 6.917) / 0.4 = 0.03000 and χ = (6.9312 − 6.9206) / 0.4 = 0.02650 electrons per eV. So U = 1/χ − 1/χ₀ = 37.74 − 33.33 = 4.40 eV, which the rounding of the printed numbers leaves uncertain by 1.26.

The energy falls by Nα + χα²/2, so the last cycles' energies give the same quantities by another road: χ₀ = (2 × (-531.3869817) − (-532.7729320) − (-530.0022682)) / 0.2² = 0.03092, and χ = (2 × (-531.3869827) − (-532.7728522) − (-530.0022029)) / 0.2² = 0.02724. From these U = 4.37 eV.

For Hund's J the two spins are counted apart. With the density held they are half the sum and half the difference of the charge and the moment.

| Run | Lowering of ↑ (eV) | Of ↓ (eV) | ↑ electrons | ↓ electrons |
| --- | --- | --- | --- | --- |
| bare | 0.4 | 0.4 | 6.8725 | 0.0635 |
| bare | -0.4 | -0.4 | 6.8640 | 0.0470 |
| bare | 0.4 | -0.4 | 6.8725 | 0.0475 |
| bare | -0.4 | 0.4 | 6.8640 | 0.0630 |
| screened | 0.4 | 0.4 | 6.8755 | 0.0627 |
| screened | -0.4 | -0.4 | 6.8673 | 0.0489 |
| screened | 0.4 | -0.4 | 6.8757 | 0.0483 |
| screened | -0.4 | 0.4 | 6.8666 | 0.0635 |

Half the sum of the two kinds of shift's slopes is the answer to ↑ alone, and half their difference that to ↓ alone. With a row for each spin that answers and a column for each that is shifted, χ₀ = [[0.0106, 0.0000], [0.0006, 0.0200]] and χ = [[0.0108, -0.0006], [-0.0009, 0.0181]]. Moving the printed numbers at random by their rounding moves J by more than 0.3 eV, so these matrices give none.

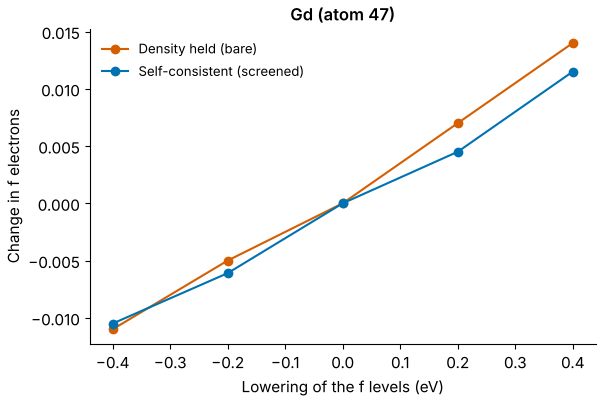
The electrons that one atom's shell gains as its levels are lowered, in the cell of 48 atoms. U is the inverse slope of the screened line less that of the bare one.

### Results of the linear response

Gd (atom 47) has U = 4.41 eV in the cell of 48 atoms, from the energies, since the counts have too few digits. Its errors are 0.04 eV from the difference between counts and energies, 0.04 eV from halving the shift (by the energies), or 0.06 eV in quadrature.

## The U that is adopted

All of this crystal's polymorphs share one U for each element, so that their results can be compared. It was fixed on polymorph F1, and is rounded to 0.1 eV. Gd takes the U of its linear response, since the gap doesn't fix this shell's own U, and by convention an f shell's response goes before the match of its moment.

| Element | U (eV) | Fixed by |
| --- | --- | --- |
| Gd | 4.4 | linear response |

## Wall times of this state's scan and responses

```
VASP, r²SCAN+U at U = 4 eV, begun from free atoms: 48 atoms, 3×2×1 k-mesh, 137 s with any restarts, on 60 CPU cores (AMD EPYC)
VASP, r²SCAN+U at U = 2 eV, begun from another U's orbitals: 48 atoms, 3×2×1 k-mesh, 79 s with any restarts, on 60 CPU cores (AMD EPYC)
VASP, r²SCAN+U at U = 0 eV, begun from another U's orbitals: 48 atoms, 3×2×1 k-mesh, 79 s with any restarts, on 60 CPU cores (AMD EPYC)
VASP, r²SCAN+U at U = 6 eV, begun from another U's orbitals: 48 atoms, 3×2×1 k-mesh, 56 s with any restarts, on 60 CPU cores (AMD EPYC)
VASP, r²SCAN+U at U = 8 eV, begun from another U's orbitals: 48 atoms, 3×2×1 k-mesh, 101 s with any restarts, on 60 CPU cores (AMD EPYC)
VASP, r²SCAN+U at U = 10 eV, begun from another U's orbitals: 48 atoms, 3×2×1 k-mesh, 59 s with any restarts, on 60 CPU cores (AMD EPYC)
VASP, r²SCAN's ground state, from free atoms: 48 atoms, 3×2×2 k-mesh, 963 s with any restarts, on 60 CPU cores (AMD EPYC)
VASP, r²SCAN, with the density held, after a shift of 0 eV on atom 47: 48 atoms, 3×2×2 k-mesh, 89 s with any restarts, on 60 CPU cores (AMD EPYC)
VASP, r²SCAN, with the density held, after a shift of 0.4 eV on atom 47: 48 atoms, 3×2×2 k-mesh, 166 s with any restarts, on 60 CPU cores (AMD EPYC)
VASP, r²SCAN, with the density held, after a shift of -0.4 eV on atom 47: 48 atoms, 3×2×2 k-mesh, 138 s with any restarts, on 60 CPU cores (AMD EPYC)
VASP, r²SCAN, self-consistent, after a shift of 0.4 eV on atom 47: 48 atoms, 3×2×2 k-mesh, 641 s with any restarts, on 60 CPU cores (AMD EPYC)
VASP, r²SCAN, self-consistent, after a shift of -0.4 eV on atom 47: 48 atoms, 3×2×2 k-mesh, 327 s with any restarts, on 60 CPU cores (AMD EPYC)
VASP, r²SCAN, with the density held, after a shift of 0.2 eV on atom 47: 48 atoms, 3×2×2 k-mesh, 57 s with any restarts, on 60 CPU cores (AMD EPYC)
VASP, r²SCAN, with the density held, after a shift of -0.2 eV on atom 47: 48 atoms, 3×2×2 k-mesh, 54 s with any restarts, on 60 CPU cores (AMD EPYC)
VASP, r²SCAN, self-consistent, after a shift of 0.2 eV on atom 47: 48 atoms, 3×2×2 k-mesh, 136 s with any restarts, on 60 CPU cores (AMD EPYC)
VASP, r²SCAN, self-consistent, after a shift of -0.2 eV on atom 47: 48 atoms, 3×2×2 k-mesh, 147 s with any restarts, on 60 CPU cores (AMD EPYC)
VASP, r²SCAN, with the density held, after opposite shifts of 0.4 eV on atom 47: 48 atoms, 3×2×2 k-mesh, 63 s with any restarts, on 60 CPU cores (AMD EPYC)
VASP, r²SCAN, with the density held, after opposite shifts of -0.4 eV on atom 47: 48 atoms, 3×2×2 k-mesh, 61 s with any restarts, on 60 CPU cores (AMD EPYC)
VASP, r²SCAN, self-consistent, after opposite shifts of 0.4 eV on atom 47: 48 atoms, 3×2×2 k-mesh, 122 s with any restarts, on 60 CPU cores (AMD EPYC)
VASP, r²SCAN, self-consistent, after opposite shifts of -0.4 eV on atom 47: 48 atoms, 3×2×2 k-mesh, 135 s with any restarts, on 60 CPU cores (AMD EPYC)
VASP, HSE06, begun from r²SCAN+U's orbitals: 48 atoms, 3×2×1 k-mesh, 2137 s with any restarts, on 60 CPU cores (AMD EPYC)
```

## Limits

The open shells' moments start parallel. That need not be the lowest spin order, so gaps in another order or on another k-mesh will differ. There is no spin–orbit coupling, and the atoms are held where r²SCAN+rVV10 put them. The runs leave out rVV10. A U belongs to the projectors on which it acts, here those of VASP's Gd_h, and doesn't carry over to another code or another PAW file. Only the atoms named were shifted. Any other kind of site may answer differently, which the errors leave out. A matched U is a fit to HSE06, and the linear response's is a curvature of r²SCAN's energy, so the two need not agree, and neither's error covers their difference. The response is from one cell only, whose size is untested, for Gd (atom 47). The response's U is taken from the energies, as the counts have too few digits, for Gd (atom 47). The moment on Gd changes by only 0.0095 μB per eV, so it fixes the Hubbard U poorly.
